# The electronic structure of RbMg2Tl4HgI10, state by state (part 1 of 2)

The nominal charges in RbMg2Tl4HgI10 are Rb +1, Mg +2, Tl +1, Hg +1 and I -1. A search with a learned interatomic potential found its low states, of which a few were chosen to stand for the rest. The states were relaxed in DFT (VASP 6.6.1, r²SCAN+rVV10, PAW, a cutoff of 600 eV, no spin-orbit coupling and no U), keeping their symmetry. They were picked by the potential's energies, as the lowest states of the close polymorphs and of some unlike ones, with samples of the orderings, so some low states are left out. The relaxations used a coarser k-mesh than the final energies and bands. A structure is given by its space group, its conventional cell in Å and degrees, and one atom of each site, with its Wyckoff position and fractional coordinates. Wave vectors and meshes refer to the primitive cell that was calculated, which isn't always the one printed. An atom's neighbours are those within 1.2 times the distance of its nearest, with each distance scaled by the two atoms' covalent radii, and any within the sum of those radii.

F1-1, one ordering of polymorph F1, has 36 atoms in the cell that was calculated.
Its relaxation, from the learned potential's structure, with the volume in Å³/atom, the pressure in GPa, the largest force in eV/Å and the energy in meV/atom above the last step's:
37.714 +0.68 0.179 +2.74
38.473 +0.33 0.182 +1.13
38.829 +0.06 0.012 0.00
39.018 -0.05 0.019 0.00
Relaxed:
P2; a 10.515, b 13.057, c 10.532, α 90.0, β 103.7, γ 90.0
Rb 1d 0.500 0.511 0.500
Rb 1a 0.000 0.512 0.000
Mg 2e 0.751 0.773 0.744
Mg 2e 0.751 0.254 0.745
Tl 2e 0.357 0.276 0.857
Tl 2e 0.141 0.754 0.641
Tl 1d 0.500 0.017 0.500
Tl 1c 0.500 0.613 0.000
Tl 1c 0.500 0.902 0.000
Tl 1b 0.000 0.391 0.500
Hg 2e 0.076 0.015 0.919
I 2e 0.848 0.930 0.630
I 2e 0.310 0.254 0.520
I 2e 0.195 0.759 0.989
I 2e 0.650 0.419 0.850
I 2e 0.745 0.513 0.253
I 2e 0.755 0.013 0.241
I 2e 0.016 0.268 0.809
I 2e 0.482 0.772 0.690
I 2e 0.148 0.605 0.354
I 2e 0.368 0.098 0.159
Rb has 10 I at 3.80–4.20 Å; Mg has 4 I at 2.70–2.75 Å; Tl has 8 or 10 I at 3.39–4.26 Å; Hg has 1 I at 2.72 Å.
By those neighbours, the Rb polyhedra share corners and edges with one another and form sheets; no two Mg share an anion; the Tl polyhedra share corners and faces with one another and form a three-dimensional network; no two Hg share an anion. All the bonds between cations and anions together form a three-dimensional network.

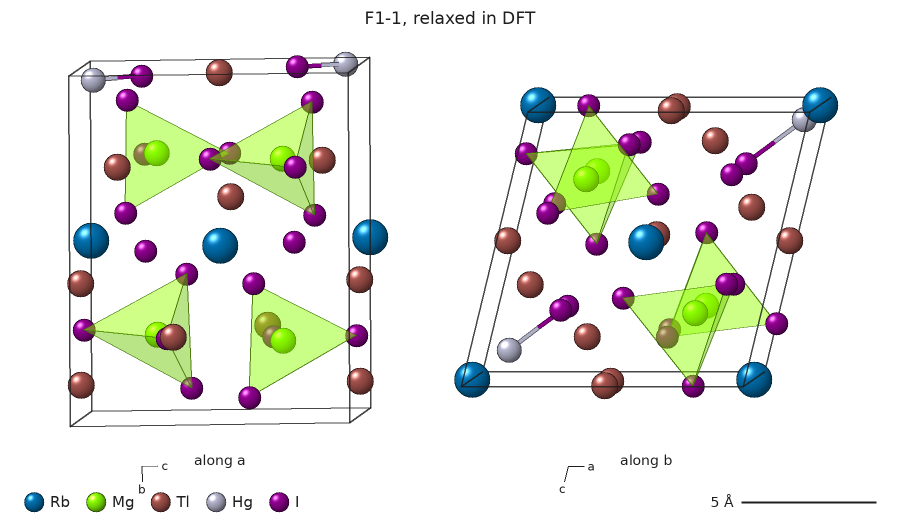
F1-1, relaxed in DFT, seen along a (left) and along b (right), with its conventional cell outlined. Polyhedra are drawn round Mg, and the bonds of Rb and Tl are left out.

Volume 39.02 Å³/atom. Energy 0.0 meV/atom above DFT's lowest, where the learned potential had 0.0 above its own lowest of these.
On the final k-mesh, 3×3×2, the largest force is 0.061 eV/Å.
The gap is 2.58 eV, and the smallest direct one 2.61 eV.
The valence top lies at k = (0.333, 0.333, 0.500) in the calculated cell's axes, and is, by the weights at the k-mesh's own edge, 79% I p and 19% Tl s. Its inverse masses along x, y and z are 0.74, 0.69 and 0.20 per electron mass.
The conduction bottom lies at k = (-0.333, 0.333, 0.000) in the calculated cell's axes, and is, by the weights at the k-mesh's own edge, 44% Hg s, 32% I p, 8% Hg d, 6% Tl p and 5% I s. Its inverse masses along x, y and z are 1.79, 1.29 and 0.06 per electron mass.
The relaxation and the bands in r²SCAN+rVV10 took 144.58 CPU core-hours.
In our DFT code, on that code's own k-mesh, r²SCAN without rVV10 gives a gap of 2.48 eV and the hybrid with 21.0% exact exchange 3.61 eV. That share is 1/ε∞, with ε∞ = 4.75 from r²SCAN's linear response for this state. Adding the shift gives 3.71 eV.
The bands nearest the valence top, in eV from it:
Γ: -0.39 -0.37 -0.36 -0.28 -0.14 -0.13 -0.12 -0.04 2.81 3.16 3.41 3.70 3.86 3.88 3.99 4.04
Z: -0.45 -0.38 -0.34 -0.31 -0.25 -0.24 -0.21 -0.06 2.88 3.37 3.50 3.56 3.77 3.85 4.07 4.21
D: -0.38 -0.29 -0.26 -0.23 -0.23 -0.20 -0.19 -0.03 2.81 3.56 3.58 3.62 3.85 3.87 3.89 4.01
B: -0.41 -0.25 -0.22 -0.20 -0.18 -0.15 -0.12 -0.10 2.81 3.35 3.63 3.65 3.70 3.86 3.92 4.01
A: -0.30 -0.29 -0.26 -0.21 -0.20 -0.10 -0.04 0.01 2.46 3.29 3.40 3.62 3.76 3.80 3.99 4.06
E: -0.35 -0.35 -0.28 -0.26 -0.12 -0.11 0.01 0.01 2.49 3.17 3.27 3.52 3.74 3.79 3.85 4.18
C_2: -0.41 -0.29 -0.28 -0.24 -0.22 -0.22 -0.13 -0.12 2.83 3.52 3.56 3.69 3.81 3.90 3.95 3.97
Y_2: -0.34 -0.27 -0.23 -0.20 -0.19 -0.18 -0.13 -0.11 2.83 3.36 3.58 3.68 3.69 3.85 3.92 4.01
0.2 of the way from Γ to Z: -0.39 -0.37 -0.36 -0.29 -0.15 -0.15 -0.12 -0.04 2.82 3.18 3.41 3.71 3.83 3.88 4.01 4.08
0.4 of the way from Γ to Z: -0.41 -0.37 -0.35 -0.30 -0.18 -0.18 -0.13 -0.05 2.84 3.22 3.42 3.72 3.77 3.87 4.05 4.18
0.6 of the way from Γ to Z: -0.43 -0.38 -0.35 -0.30 -0.21 -0.21 -0.16 -0.05 2.86 3.29 3.43 3.70 3.74 3.87 4.07 4.20
0.8 of the way from Γ to Z: -0.44 -0.38 -0.34 -0.31 -0.24 -0.23 -0.19 -0.06 2.88 3.35 3.46 3.62 3.76 3.86 4.07 4.21
0.2 of the way from Z to D: -0.43 -0.38 -0.35 -0.31 -0.24 -0.23 -0.20 -0.06 2.88 3.38 3.51 3.56 3.80 3.86 4.06 4.18
0.4 of the way from Z to D: -0.39 -0.37 -0.36 -0.29 -0.23 -0.21 -0.16 -0.06 2.86 3.40 3.55 3.55 3.86 3.88 4.02 4.12
0.6 of the way from Z to D: -0.38 -0.36 -0.33 -0.27 -0.23 -0.20 -0.13 -0.07 2.84 3.45 3.56 3.60 3.86 3.93 3.96 4.06
0.8 of the way from Z to D: -0.38 -0.32 -0.28 -0.25 -0.23 -0.19 -0.16 -0.05 2.82 3.51 3.58 3.62 3.84 3.89 3.93 4.04
0.2 of the way from D to B: -0.39 -0.29 -0.26 -0.23 -0.22 -0.19 -0.19 -0.04 2.81 3.54 3.59 3.61 3.86 3.88 3.88 4.01
0.4 of the way from D to B: -0.40 -0.27 -0.26 -0.21 -0.20 -0.18 -0.17 -0.05 2.81 3.48 3.59 3.61 3.82 3.88 3.90 4.00
0.6 of the way from D to B: -0.41 -0.26 -0.25 -0.20 -0.19 -0.16 -0.15 -0.07 2.81 3.41 3.61 3.61 3.76 3.88 3.94 3.96
0.8 of the way from D to B: -0.42 -0.25 -0.23 -0.20 -0.18 -0.15 -0.13 -0.09 2.81 3.37 3.62 3.63 3.72 3.87 3.93 4.00
0.2 of the way from B to Γ: -0.41 -0.29 -0.22 -0.20 -0.17 -0.15 -0.12 -0.10 2.81 3.35 3.53 3.68 3.74 3.89 3.92 4.03
0.4 of the way from B to Γ: -0.40 -0.34 -0.26 -0.20 -0.19 -0.14 -0.13 -0.08 2.82 3.34 3.41 3.70 3.78 3.93 3.96 4.04
0.6 of the way from B to Γ: -0.38 -0.36 -0.32 -0.24 -0.18 -0.13 -0.13 -0.05 2.82 3.28 3.38 3.73 3.80 3.92 3.97 4.01
0.8 of the way from B to Γ: -0.38 -0.36 -0.36 -0.27 -0.16 -0.13 -0.12 -0.04 2.81 3.19 3.40 3.74 3.81 3.88 4.00 4.04
0.2 of the way from Γ to A: -0.40 -0.38 -0.36 -0.27 -0.16 -0.14 -0.12 -0.04 2.84 3.20 3.38 3.70 3.78 3.84 4.03 4.05
0.4 of the way from Γ to A: -0.40 -0.38 -0.34 -0.24 -0.19 -0.15 -0.12 -0.04 2.85 3.26 3.35 3.58 3.75 3.82 4.04 4.07
0.6 of the way from Γ to A: -0.36 -0.31 -0.28 -0.23 -0.21 -0.18 -0.09 -0.02 2.72 3.26 3.42 3.52 3.77 3.86 3.99 4.02
0.8 of the way from Γ to A: -0.32 -0.28 -0.27 -0.22 -0.19 -0.13 -0.06 0.00 2.54 3.27 3.40 3.64 3.71 3.84 3.97 4.04
0.2 of the way from A to E: -0.31 -0.28 -0.26 -0.26 -0.14 -0.10 -0.05 0.01 2.46 3.29 3.37 3.60 3.79 3.80 3.98 4.08
0.4 of the way from A to E: -0.32 -0.30 -0.26 -0.23 -0.12 -0.08 -0.07 0.01 2.47 3.27 3.32 3.56 3.76 3.84 3.97 4.08
0.6 of the way from A to E: -0.33 -0.32 -0.26 -0.22 -0.13 -0.09 -0.04 0.01 2.48 3.23 3.29 3.54 3.75 3.83 3.93 4.11
0.8 of the way from A to E: -0.35 -0.34 -0.26 -0.25 -0.12 -0.10 0.00 0.01 2.49 3.19 3.28 3.53 3.74 3.80 3.87 4.17
0.2 of the way from E to Z: -0.36 -0.34 -0.28 -0.27 -0.13 -0.12 -0.01 0.01 2.56 3.19 3.30 3.57 3.70 3.82 3.88 4.10
0.4 of the way from E to Z: -0.37 -0.33 -0.29 -0.29 -0.17 -0.14 -0.05 -0.01 2.73 3.24 3.37 3.61 3.69 3.87 3.89 4.08
0.6 of the way from E to Z: -0.37 -0.35 -0.32 -0.31 -0.21 -0.17 -0.11 -0.03 2.87 3.30 3.45 3.56 3.74 3.89 3.95 4.04
0.8 of the way from E to Z: -0.42 -0.37 -0.35 -0.32 -0.25 -0.21 -0.17 -0.05 2.89 3.35 3.50 3.54 3.76 3.86 4.04 4.13
0.2 of the way from Z to C_2: -0.43 -0.37 -0.35 -0.31 -0.25 -0.23 -0.20 -0.06 2.88 3.38 3.51 3.56 3.79 3.86 4.06 4.12
0.4 of the way from Z to C_2: -0.39 -0.37 -0.35 -0.29 -0.25 -0.23 -0.17 -0.06 2.87 3.40 3.54 3.58 3.83 3.90 4.02 4.05
0.6 of the way from Z to C_2: -0.40 -0.36 -0.30 -0.27 -0.23 -0.22 -0.15 -0.08 2.85 3.43 3.56 3.62 3.86 3.92 3.98 3.99
0.8 of the way from Z to C_2: -0.40 -0.33 -0.27 -0.25 -0.23 -0.20 -0.14 -0.10 2.83 3.49 3.58 3.67 3.83 3.90 3.95 3.98
0.2 of the way from C_2 to Y_2: -0.40 -0.29 -0.27 -0.24 -0.22 -0.20 -0.13 -0.12 2.83 3.53 3.55 3.67 3.80 3.90 3.97 3.98
0.4 of the way from C_2 to Y_2: -0.39 -0.28 -0.26 -0.22 -0.21 -0.18 -0.13 -0.13 2.83 3.49 3.54 3.65 3.77 3.89 3.98 4.02
0.6 of the way from C_2 to Y_2: -0.37 -0.26 -0.26 -0.20 -0.20 -0.18 -0.14 -0.13 2.83 3.43 3.56 3.66 3.73 3.88 3.98 4.03
0.8 of the way from C_2 to Y_2: -0.35 -0.26 -0.24 -0.20 -0.19 -0.18 -0.14 -0.12 2.83 3.38 3.57 3.67 3.70 3.86 3.94 4.01
0.2 of the way from Y_2 to Γ: -0.37 -0.29 -0.24 -0.20 -0.19 -0.17 -0.14 -0.11 2.83 3.35 3.52 3.68 3.75 3.87 3.94 4.02
0.4 of the way from Y_2 to Γ: -0.40 -0.32 -0.28 -0.23 -0.19 -0.15 -0.13 -0.08 2.83 3.33 3.42 3.70 3.78 3.89 3.95 4.01
0.6 of the way from Y_2 to Γ: -0.38 -0.36 -0.34 -0.25 -0.17 -0.14 -0.13 -0.05 2.83 3.27 3.38 3.75 3.82 3.86 3.96 4.00
0.8 of the way from Y_2 to Γ: -0.38 -0.36 -0.36 -0.27 -0.15 -0.13 -0.13 -0.04 2.81 3.19 3.40 3.74 3.82 3.87 4.00 4.03
The density of states per eV and atom, smeared by 0.1 eV, against the energy in eV from the valence top. An orbital's share counts only what lies in the atoms' spheres. Energies with no states are left out. Columns: total, Rb d, I p, I d, Hg d, Tl s, Tl p.
-7.4: 0.02 0.00 0.00 0.00 0.02 0.00 0.00
-7.2: 0.22 0.00 0.01 0.00 0.16 0.00 0.00
-7.0: 0.04 0.00 0.00 0.00 0.03 0.00 0.00
-6.6: 0.01 0.00 0.00 0.00 0.00 0.00 0.00
-6.4: 0.28 0.00 0.00 0.00 0.24 0.00 0.00
-6.2: 0.26 0.00 0.00 0.00 0.22 0.00 0.00
-6.0: 0.01 0.00 0.00 0.00 0.00 0.00 0.00
-5.8: 0.15 0.00 0.00 0.00 0.13 0.00 0.00
-5.6: 0.55 0.00 0.00 0.00 0.48 0.00 0.00
-5.4: 0.70 0.00 0.01 0.00 0.59 0.01 0.00
-5.2: 0.57 0.00 0.02 0.00 0.42 0.03 0.00
-5.0: 0.52 0.00 0.04 0.00 0.03 0.22 0.00
-4.8: 0.29 0.00 0.02 0.00 0.01 0.13 0.00
-4.6: 0.43 0.00 0.04 0.00 0.01 0.19 0.00
-4.4: 0.67 0.00 0.06 0.00 0.01 0.30 0.00
-4.2: 0.25 0.00 0.02 0.00 0.00 0.12 0.00
-4.0: 0.13 0.00 0.01 0.00 0.01 0.02 0.00
-3.8: 0.16 0.00 0.02 0.00 0.01 0.01 0.00
-3.6: 0.01 0.00 0.00 0.00 0.00 0.00 0.00
-3.4: 0.15 0.00 0.05 0.00 0.00 0.00 0.00
-3.2: 0.58 0.00 0.19 0.00 0.00 0.01 0.00
-3.0: 0.45 0.00 0.15 0.00 0.00 0.02 0.00
-2.8: 0.20 0.00 0.07 0.00 0.00 0.01 0.00
-2.6: 0.20 0.00 0.08 0.00 0.00 0.00 0.00
-2.4: 0.76 0.00 0.30 0.00 0.00 0.01 0.01
-2.2: 1.05 0.00 0.43 0.00 0.00 0.01 0.02
-2.0: 1.20 0.00 0.51 0.00 0.00 0.01 0.02
-1.8: 1.07 0.00 0.46 0.00 0.00 0.02 0.01
-1.6: 0.97 0.00 0.44 0.00 0.00 0.02 0.01
-1.4: 1.25 0.00 0.58 0.00 0.00 0.03 0.01
-1.2: 1.38 0.00 0.66 0.00 0.00 0.04 0.01
-1.0: 1.53 0.00 0.75 0.00 0.01 0.05 0.01
-0.8: 1.46 0.00 0.72 0.00 0.01 0.05 0.01
-0.6: 1.34 0.00 0.68 0.00 0.01 0.03 0.01
-0.4: 1.44 0.00 0.75 0.00 0.01 0.04 0.01
-0.2: 1.19 0.00 0.60 0.00 0.00 0.07 0.01
0.0: 0.42 0.00 0.21 0.00 0.00 0.03 0.00
0.2: 0.02 0.00 0.01 0.00 0.00 0.00 0.00
2.4: 0.01 0.00 0.00 0.00 0.00 0.00 0.00
2.6: 0.10 0.00 0.02 0.00 0.00 0.00 0.00
2.8: 0.14 0.00 0.03 0.00 0.01 0.00 0.00
3.0: 0.04 0.00 0.01 0.00 0.00 0.00 0.00
3.2: 0.11 0.00 0.01 0.00 0.00 0.00 0.02
3.4: 0.33 0.00 0.02 0.01 0.00 0.00 0.08
3.6: 0.41 0.00 0.03 0.01 0.00 0.00 0.09
3.8: 0.50 0.00 0.03 0.01 0.00 0.00 0.10
4.0: 0.65 0.00 0.04 0.02 0.00 0.00 0.14
4.2: 0.70 0.00 0.04 0.02 0.00 0.00 0.15
4.4: 0.69 0.00 0.05 0.02 0.00 0.00 0.15
4.6: 0.78 0.00 0.06 0.02 0.00 0.00 0.17
4.8: 0.82 0.00 0.07 0.03 0.00 0.00 0.17
5.0: 0.64 0.00 0.06 0.02 0.00 0.00 0.12
5.2: 0.56 0.00 0.05 0.02 0.00 0.00 0.10
5.4: 0.53 0.00 0.04 0.02 0.00 0.00 0.09
5.6: 0.60 0.00 0.05 0.03 0.00 0.00 0.07
5.8: 0.72 0.01 0.06 0.04 0.00 0.00 0.06
6.0: 0.81 0.01 0.08 0.05 0.00 0.00 0.06
6.2: 0.76 0.01 0.07 0.04 0.00 0.00 0.06
6.4: 0.83 0.01 0.07 0.05 0.00 0.00 0.05
6.6: 0.82 0.02 0.07 0.05 0.00 0.00 0.05
6.8: 0.90 0.02 0.07 0.06 0.00 0.00 0.05
7.0: 0.81 0.02 0.06 0.05 0.00 0.00 0.04
7.2: 0.72 0.03 0.05 0.06 0.00 0.00 0.03
7.4: 0.85 0.05 0.05 0.07 0.00 0.00 0.02
7.6: 0.81 0.06 0.05 0.07 0.00 0.00 0.02
7.8: 0.71 0.05 0.05 0.06 0.00 0.00 0.02
8.0: 0.75 0.05 0.05 0.07 0.00 0.00 0.01
8.2: 0.70 0.04 0.04 0.07 0.00 0.00 0.01
8.4: 0.81 0.04 0.04 0.08 0.00 0.00 0.01
8.6: 0.79 0.04 0.04 0.08 0.00 0.00 0.01

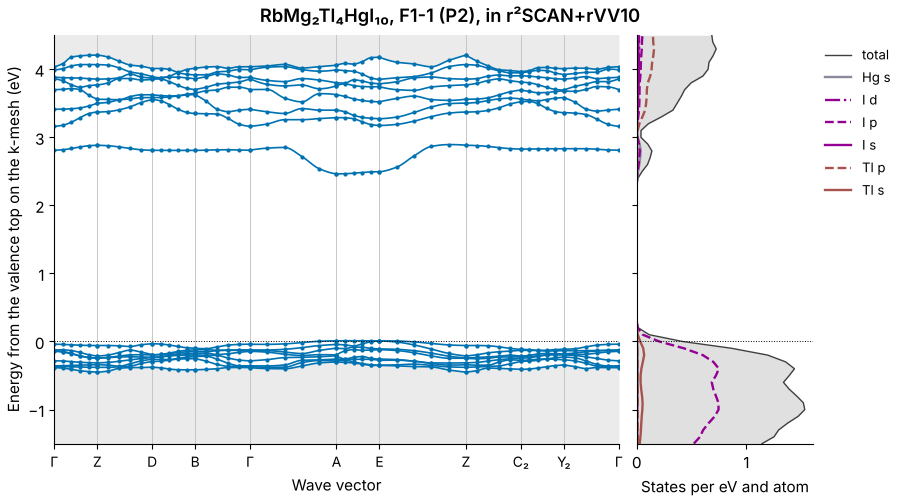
Bands and density of states of F1-1, in its cell of 36 atoms. The gap is 2.58 eV on the k-mesh, which misses an edge, and 2.45 eV along this path. On the mesh the valence top has most weight on I p, and the conduction bottom on Hg s. Dots are calculated levels and lines join them in order of energy; only 16 bands round the valence top were kept, and any others lie in the grey areas.

F1-13, an ordering of polymorph F1, has 36 atoms in the cell that was calculated.
Its relaxation, from the learned potential's structure, with the volume in Å³/atom, the pressure in GPa, the largest force in eV/Å and the energy in meV/atom above the last step's:
38.029 +0.65 0.207 +2.48
38.795 +0.34 0.209 +1.13
39.114 -0.01 0.035 0.00
Relaxed:
P1; a 10.532, b 10.535, c 13.068, α 90.1, β 90.1, γ 103.8
Rb 0.236 0.280 0.488
Rb 0.734 0.280 0.381
Mg 0.981 0.025 0.226
Mg 0.982 0.024 0.745
Mg 0.487 0.543 0.230
Mg 0.484 0.542 0.745
Tl 0.774 0.750 0.497
Tl 0.589 0.138 0.721
Tl 0.376 0.925 0.250
Tl 0.878 0.421 0.726
Tl 0.099 0.642 0.244
Tl 0.731 0.785 0.984
Tl 0.731 0.281 0.089
Tl 0.242 0.788 0.611
Hg 0.308 0.201 0.985
Hg 0.160 0.365 0.984
I 0.081 0.913 0.069
I 0.550 0.806 0.743
I 0.428 0.276 0.237
I 0.880 0.124 0.580
I 0.984 0.543 0.489
I 0.991 0.524 0.986
I 0.472 0.036 0.489
I 0.477 0.041 0.986
I 0.246 0.092 0.735
I 0.714 0.972 0.226
I 0.220 0.476 0.732
I 0.756 0.595 0.229
I 0.924 0.759 0.746
I 0.387 0.640 0.398
I 0.602 0.443 0.901
I 0.041 0.293 0.240
I 0.388 0.654 0.071
I 0.588 0.437 0.581
I 0.865 0.124 0.901
I 0.082 0.927 0.394
Rb has 8 or 10 I at 3.59–4.27 Å; Mg has 4 I at 2.70–2.75 Å; Tl has 7 to 10 I at 3.35–4.31 Å (uncounted ones from 4.17); Hg has 1 I at 2.72 Å.
By those neighbours, the Rb polyhedra share faces with one another and form chains; no two Mg share an anion; the Tl polyhedra share corners, edges and faces with one another and form a three-dimensional network; no two Hg share an anion. All the bonds between cations and anions together form a three-dimensional network.

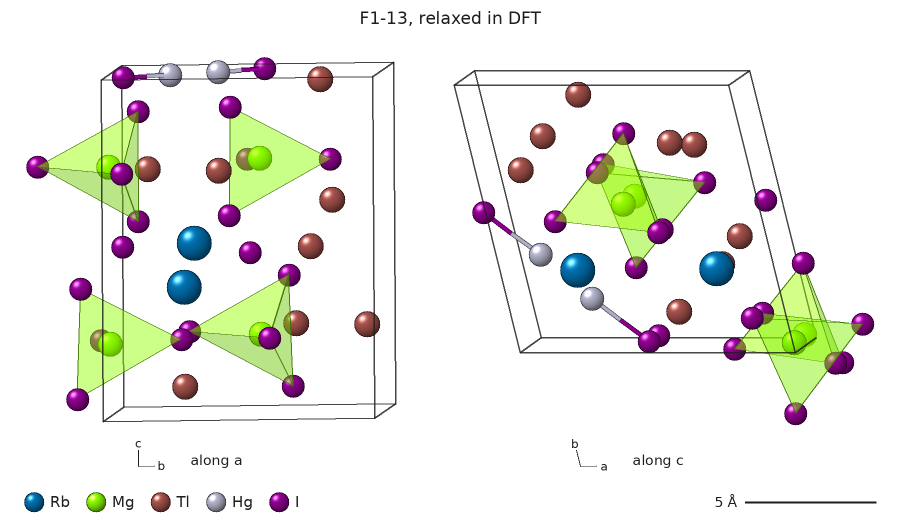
F1-13, relaxed in DFT, seen along a (left) and along c (right), with its conventional cell outlined. Polyhedra are drawn round Mg, and the bonds of Rb and Tl are left out.

Volume 39.11 Å³/atom. Energy +5.7 meV/atom above DFT's lowest, where the learned potential had +5.7 above its own lowest of these.
On the final k-mesh, 3×3×2, the largest force is 0.067 eV/Å.
The gap is 2.61 eV, and the smallest direct one 2.63 eV.
The valence top lies at k = (-0.333, 0.333, 0.500) in the calculated cell's axes, and is, by the weights at the k-mesh's own edge, 73% I p, 12% Tl s, 8% Hg s and 4% Hg p. Its inverse masses along x, y and z are 0.28, 0.30 and 0.85 per electron mass.
The conduction bottom lies at k = (0.333, 0.333, 0.000) in the calculated cell's axes, and is, by the weights at the k-mesh's own edge, 44% Hg s, 31% I p, 8% Hg d, 6% Tl p and 5% I s. Its inverse masses along x, y and z are 1.86, 1.34 and 0.18 per electron mass.
The relaxation and the bands in r²SCAN+rVV10 took 6696 s on 60 CPU cores (AMD EPYC).
In our DFT code, on that code's own k-mesh, r²SCAN without rVV10 gives a gap of 2.49 eV and the hybrid with 21.0% exact exchange 3.62 eV. That share is 1/ε∞, with ε∞ = 4.75 from r²SCAN's linear response for F1-1, since this one's own ε∞ wasn't calculated. Adding the shift gives 3.75 eV.
The density of states per eV and atom, smeared by 0.1 eV, against the energy in eV from the valence top. An orbital's share counts only what lies in the atoms' spheres. Energies with no states are left out. Columns: total, I p, I d, Hg d, Tl s, Tl p.
-7.4: 0.01 0.00 0.00 0.01 0.00 0.00
-7.2: 0.20 0.01 0.00 0.14 0.00 0.00
-7.0: 0.07 0.00 0.00 0.05 0.00 0.00
-6.4: 0.19 0.00 0.00 0.16 0.00 0.00
-6.2: 0.35 0.00 0.00 0.30 0.00 0.00
-6.0: 0.01 0.00 0.00 0.01 0.00 0.00
-5.8: 0.08 0.00 0.00 0.07 0.00 0.00
-5.6: 0.53 0.00 0.00 0.46 0.00 0.00
-5.4: 0.66 0.01 0.00 0.57 0.01 0.00
-5.2: 0.70 0.02 0.00 0.53 0.03 0.00
-5.0: 0.40 0.03 0.00 0.05 0.15 0.00
-4.8: 0.33 0.03 0.00 0.02 0.14 0.00
-4.6: 0.42 0.04 0.00 0.01 0.19 0.00
-4.4: 0.73 0.06 0.00 0.01 0.33 0.00
-4.2: 0.31 0.03 0.00 0.00 0.14 0.00
-4.0: 0.11 0.01 0.00 0.01 0.02 0.00
-3.8: 0.19 0.02 0.00 0.02 0.01 0.00
-3.6: 0.01 0.00 0.00 0.00 0.00 0.00
-3.4: 0.09 0.03 0.00 0.00 0.00 0.00
-3.2: 0.55 0.18 0.00 0.00 0.01 0.00
-3.0: 0.54 0.18 0.00 0.00 0.02 0.00
-2.8: 0.20 0.07 0.00 0.00 0.01 0.00
-2.6: 0.14 0.06 0.00 0.00 0.00 0.00
-2.4: 0.71 0.28 0.00 0.00 0.01 0.01
-2.2: 1.01 0.41 0.00 0.00 0.01 0.02
-2.0: 1.13 0.48 0.00 0.00 0.01 0.02
-1.8: 1.10 0.48 0.00 0.00 0.02 0.01
-1.6: 1.05 0.47 0.00 0.00 0.02 0.01
-1.4: 1.16 0.54 0.00 0.00 0.03 0.01
-1.2: 1.30 0.62 0.00 0.00 0.04 0.01
-1.0: 1.50 0.73 0.00 0.01 0.05 0.01
-0.8: 1.53 0.75 0.00 0.01 0.05 0.01
-0.6: 1.46 0.74 0.00 0.01 0.04 0.01
-0.4: 1.56 0.81 0.00 0.01 0.05 0.01
-0.2: 1.14 0.58 0.00 0.00 0.06 0.01
0.0: 0.47 0.23 0.00 0.00 0.03 0.00
0.2: 0.02 0.01 0.00 0.00 0.00 0.00
2.6: 0.08 0.01 0.00 0.00 0.00 0.00
2.8: 0.13 0.03 0.00 0.01 0.00 0.00
3.0: 0.06 0.01 0.00 0.00 0.00 0.00
3.2: 0.08 0.00 0.00 0.00 0.00 0.02
3.4: 0.25 0.01 0.01 0.00 0.00 0.06
3.6: 0.29 0.02 0.01 0.00 0.00 0.06
3.8: 0.50 0.03 0.01 0.00 0.00 0.10
4.0: 0.71 0.04 0.02 0.00 0.00 0.15
4.2: 0.82 0.05 0.02 0.00 0.00 0.18
4.4: 0.76 0.05 0.02 0.00 0.00 0.16
4.6: 0.79 0.06 0.02 0.00 0.00 0.17
4.8: 0.84 0.07 0.03 0.00 0.00 0.17
5.0: 0.80 0.07 0.03 0.00 0.00 0.16
5.2: 0.58 0.05 0.02 0.00 0.00 0.11
5.4: 0.45 0.04 0.02 0.00 0.00 0.08
5.6: 0.56 0.05 0.03 0.00 0.00 0.06
5.8: 0.61 0.06 0.03 0.00 0.00 0.05
6.0: 0.79 0.08 0.05 0.00 0.00 0.05
6.2: 0.81 0.07 0.05 0.00 0.00 0.05
6.4: 0.73 0.06 0.05 0.00 0.00 0.05
6.6: 0.67 0.05 0.04 0.00 0.00 0.04

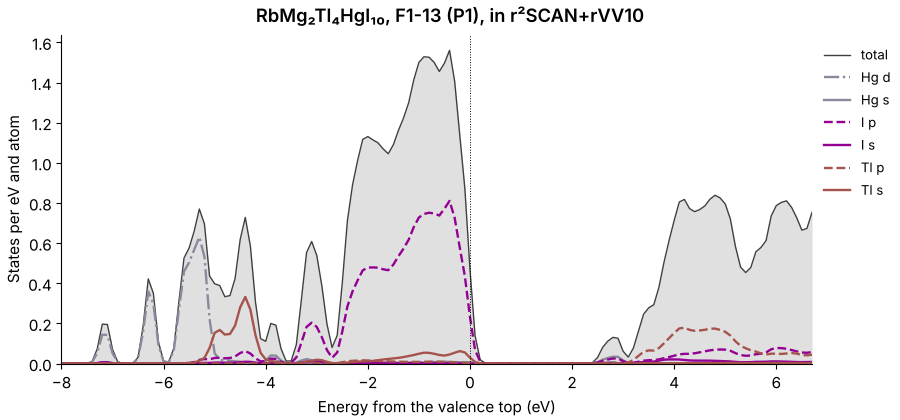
Density of states of F1-13, smeared by 0.1 eV. The gap on the k-mesh is 2.61 eV. The valence top has most weight on I p, and the conduction bottom on Hg s. No bands along a path were calculated for this cell of 36 atoms.

F1-2, an ordering of polymorph F1, has 36 atoms in the cell that was calculated.
Its relaxation, from the learned potential's structure, with the volume in Å³/atom, the pressure in GPa, the largest force in eV/Å and the energy in meV/atom above the last step's:
37.757 +0.68 0.183 +2.73
38.517 +0.33 0.186 +1.07
38.879 +0.03 0.014 0.00
Relaxed:
P1; a 10.491, b 10.523, c 13.045, α 90.0, β 90.0, γ 103.6
Rb 0.264 0.217 0.490
Rb 0.264 0.217 0.986
Mg 0.007 0.966 0.232
Mg 0.007 0.967 0.742
Mg 0.522 0.469 0.232
Mg 0.521 0.468 0.742
Tl 0.763 0.719 0.494
Tl 0.403 0.863 0.722
Tl 0.622 0.080 0.250
Tl 0.125 0.572 0.722
Tl 0.907 0.356 0.250
Tl 0.264 0.717 0.386
Tl 0.264 0.717 0.097
Tl 0.764 0.218 0.608
Hg 0.688 0.798 0.987
Hg 0.840 0.636 0.987
I 0.910 0.081 0.075
I 0.458 0.203 0.741
I 0.572 0.736 0.245
I 0.106 0.860 0.576
I 0.024 0.460 0.487
I 0.009 0.475 0.987
I 0.505 0.974 0.487
I 0.519 0.960 0.987
I 0.742 0.905 0.728
I 0.276 0.023 0.232
I 0.786 0.531 0.727
I 0.253 0.412 0.232
I 0.071 0.232 0.742
I 0.624 0.372 0.400
I 0.403 0.566 0.899
I 0.956 0.699 0.246
I 0.618 0.354 0.075
I 0.423 0.575 0.577
I 0.126 0.869 0.899
I 0.905 0.063 0.400
Rb has 10 I at 3.78–4.23 Å; Mg has 4 I at 2.70–2.75 Å; Tl has 8 or 10 I at 3.36–4.29 Å; Hg has 1 I at 2.73 Å.
By those neighbours, the Rb polyhedra share edges with one another and form chains; no two Mg share an anion; the Tl polyhedra share corners and faces with one another and form a three-dimensional network; no two Hg share an anion. All the bonds between cations and anions together form a three-dimensional network.

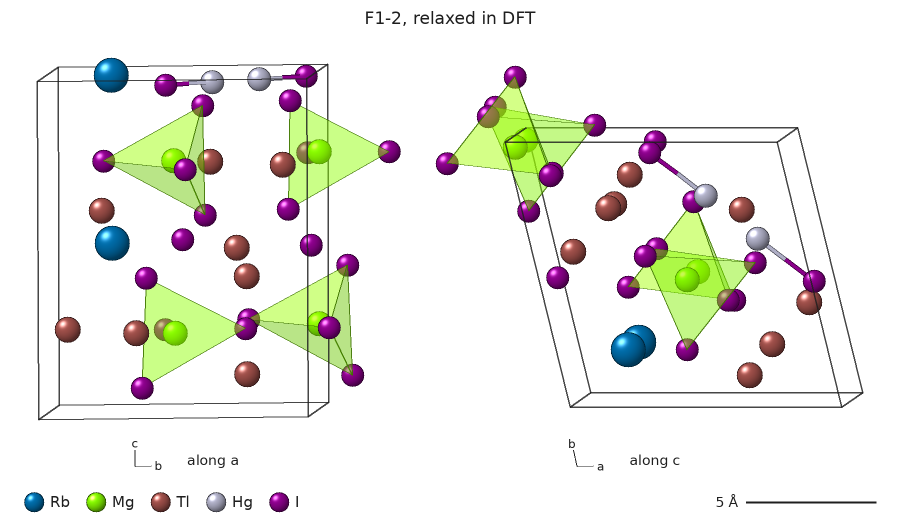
F1-2, relaxed in DFT, seen along a (left) and along c (right), with its conventional cell outlined. Polyhedra are drawn round Mg, and the bonds of Rb and Tl are left out.

Volume 38.88 Å³/atom. Energy +0.9 meV/atom above DFT's lowest, where the learned potential had +0.8 above its own lowest of these.
On the final k-mesh, 3×3×2, the largest force is 0.066 eV/Å.
The gap is 2.65 eV, and the smallest direct one 2.65 eV.
The valence top lies at k = (-0.333, 0.333, 0.500) in the calculated cell's axes, and is, by the weights at the k-mesh's own edge, 78% I p and 20% Tl s. Its inverse masses along x, y and z are 0.60, 0.81 and 0.14 per electron mass.
The conduction bottom lies at k = (-0.333, 0.333, 0.000) in the calculated cell's axes, and is, by the weights at the k-mesh's own edge, 46% Hg s, 32% I p, 9% Hg d, 4% I s and 4% I d. Its inverse masses along x, y and z are 0.51, 0.53 and 0.31 per electron mass.
The relaxation and the bands in r²SCAN+rVV10 took 43.77 CPU core-hours.
In our DFT code, on that code's own k-mesh, r²SCAN without rVV10 gives a gap of 2.62 eV and the hybrid with 21.0% exact exchange 3.82 eV. That share is 1/ε∞, with ε∞ = 4.75 from r²SCAN's linear response for F1-1. Adding the shift gives 3.86 eV.
The density of states per eV and atom, smeared by 0.1 eV, against the energy in eV from the valence top. An orbital's share counts only what lies in the atoms' spheres. Energies with no states are left out. Columns: total, I p, Hg s, Hg d, Tl s, Tl p.
-7.4: 0.03 0.00 0.00 0.02 0.00 0.00
-7.2: 0.22 0.01 0.01 0.16 0.00 0.00
-7.0: 0.03 0.00 0.00 0.02 0.00 0.00
-6.6: 0.01 0.00 0.00 0.01 0.00 0.00
-6.4: 0.33 0.00 0.00 0.28 0.00 0.00
-6.2: 0.21 0.00 0.00 0.18 0.00 0.00
-5.8: 0.19 0.00 0.00 0.17 0.00 0.00
-5.6: 0.56 0.00 0.00 0.49 0.00 0.00
-5.4: 0.70 0.01 0.00 0.59 0.01 0.00
-5.2: 0.54 0.02 0.00 0.38 0.04 0.00
-5.0: 0.53 0.04 0.00 0.03 0.22 0.00
-4.8: 0.24 0.02 0.00 0.01 0.11 0.00
-4.6: 0.40 0.04 0.00 0.01 0.17 0.00
-4.4: 0.70 0.07 0.00 0.01 0.32 0.00
-4.2: 0.25 0.02 0.00 0.00 0.11 0.00
-4.0: 0.17 0.02 0.03 0.01 0.02 0.00
-3.8: 0.12 0.02 0.03 0.01 0.01 0.00
-3.6: 0.01 0.00 0.00 0.00 0.00 0.00
-3.4: 0.19 0.06 0.01 0.00 0.00 0.00
-3.2: 0.58 0.19 0.02 0.00 0.01 0.00
-3.0: 0.43 0.15 0.00 0.00 0.02 0.00
-2.8: 0.18 0.06 0.00 0.00 0.01 0.00
-2.6: 0.27 0.11 0.00 0.00 0.00 0.00
-2.4: 0.80 0.32 0.00 0.00 0.01 0.01
-2.2: 1.01 0.42 0.00 0.00 0.01 0.02
-2.0: 1.13 0.48 0.00 0.00 0.01 0.02
-1.8: 1.13 0.49 0.00 0.00 0.02 0.01
-1.6: 1.00 0.45 0.00 0.00 0.02 0.01
-1.4: 1.23 0.57 0.00 0.00 0.03 0.01
-1.2: 1.38 0.66 0.00 0.00 0.04 0.01
-1.0: 1.55 0.75 0.00 0.01 0.05 0.01
-0.8: 1.49 0.74 0.01 0.01 0.05 0.01
-0.6: 1.30 0.67 0.01 0.01 0.03 0.01
-0.4: 1.34 0.70 0.01 0.01 0.04 0.01
-0.2: 1.15 0.58 0.01 0.00 0.07 0.01
0.0: 0.47 0.23 0.00 0.00 0.03 0.00
0.2: 0.02 0.01 0.00 0.00 0.00 0.00
2.6: 0.11 0.02 0.03 0.01 0.00 0.00
2.8: 0.15 0.03 0.04 0.01 0.00 0.00
3.0: 0.02 0.00 0.00 0.00 0.00 0.00
3.2: 0.11 0.01 0.00 0.00 0.00 0.02
3.4: 0.33 0.02 0.00 0.00 0.00 0.08
3.6: 0.39 0.02 0.00 0.00 0.00 0.09
3.8: 0.45 0.03 0.00 0.00 0.00 0.09
4.0: 0.63 0.03 0.00 0.00 0.00 0.13
4.2: 0.78 0.04 0.00 0.00 0.00 0.17
4.4: 0.75 0.05 0.00 0.00 0.00 0.16
4.6: 0.72 0.06 0.00 0.00 0.00 0.16
4.8: 0.73 0.06 0.00 0.00 0.00 0.15
5.0: 0.65 0.06 0.00 0.00 0.00 0.12
5.2: 0.62 0.05 0.00 0.00 0.00 0.11
5.4: 0.58 0.05 0.00 0.00 0.00 0.09
5.6: 0.62 0.05 0.00 0.00 0.00 0.06
5.8: 0.71 0.06 0.00 0.00 0.00 0.06
6.0: 0.77 0.07 0.00 0.00 0.00 0.06

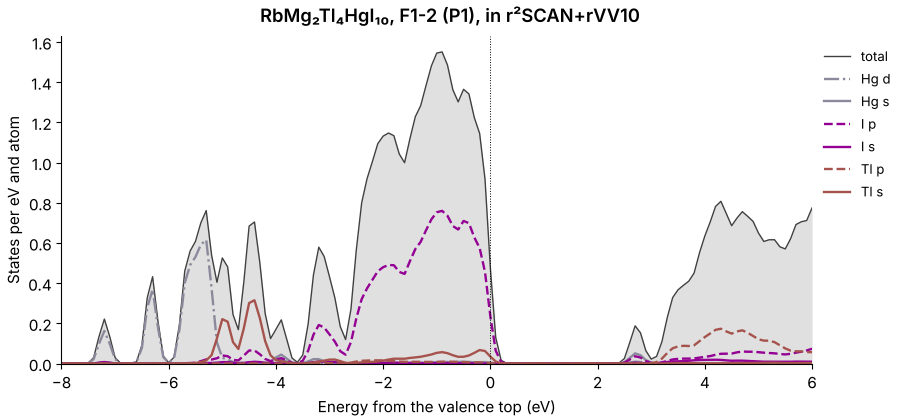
Density of states of F1-2, smeared by 0.1 eV. The gap on the k-mesh is 2.65 eV. The valence top has most weight on I p, and the conduction bottom on Hg s. No bands along a path were calculated for this cell of 36 atoms.

F1-28, an ordering of polymorph F1, has 36 atoms in the cell that was calculated.
Its relaxation, from the learned potential's structure, with the volume in Å³/atom, the pressure in GPa, the largest force in eV/Å and the energy in meV/atom above the last step's:
39.003 +0.02 0.966 +36.86
38.228 +0.33 0.988 +34.34
38.091 +0.38 0.787 +20.43
38.110 +0.39 0.580 +11.59
38.356 +0.32 0.356 +4.83
38.882 +0.07 0.622 +3.51
39.181 -0.10 0.406 +2.34
39.232 -0.02 0.506 +2.22
39.053 +0.02 0.154 +1.41
39.056 +0.04 0.084 +1.21
39.146 +0.01 0.084 +0.56
39.206 +0.01 0.071 +0.18
39.272 0.00 0.059 +0.02
39.280 +0.01 0.035 0.00
Relaxed:
P1; a 10.572, b 10.586, c 13.019, α 90.1, β 90.2, γ 103.9
Rb 0.409 0.857 0.735
Rb 0.265 0.719 0.381
Mg 0.018 0.969 0.227
Mg 0.020 0.974 0.744
Mg 0.515 0.456 0.232
Mg 0.519 0.462 0.744
Tl 0.227 0.247 0.494
Tl 0.737 0.754 0.491
Tl 0.623 0.073 0.252
Tl 0.112 0.569 0.720
Tl 0.899 0.356 0.241
Tl 0.271 0.213 0.986
Tl 0.264 0.712 0.091
Tl 0.762 0.220 0.610
Hg 0.692 0.799 0.987
Hg 0.840 0.636 0.984
I 0.923 0.087 0.070
I 0.461 0.201 0.744
I 0.570 0.723 0.241
I 0.111 0.865 0.579
I 0.023 0.449 0.487
I 0.005 0.474 0.983
I 0.532 0.965 0.486
I 0.524 0.958 0.994
I 0.757 0.920 0.737
I 0.285 0.026 0.228
I 0.782 0.540 0.722
I 0.247 0.403 0.226
I 0.086 0.239 0.745
I 0.618 0.361 0.398
I 0.398 0.557 0.901
I 0.957 0.704 0.241
I 0.614 0.349 0.071
I 0.415 0.564 0.579
I 0.131 0.875 0.904
I 0.919 0.071 0.395
Rb has 8 I at 3.55–3.87 Å; Mg has 4 I at 2.69–2.75 Å; Tl has 5 to 10 I at 3.33–4.40 Å (uncounted ones from 4.09); Hg has 1 I at 2.72–2.73 Å.
By those neighbours, the Rb polyhedra share faces with one another and form isolated groups; no two Mg share an anion; the Tl polyhedra share corners, edges and faces with one another and form a three-dimensional network; no two Hg share an anion. All the bonds between cations and anions together form a three-dimensional network.

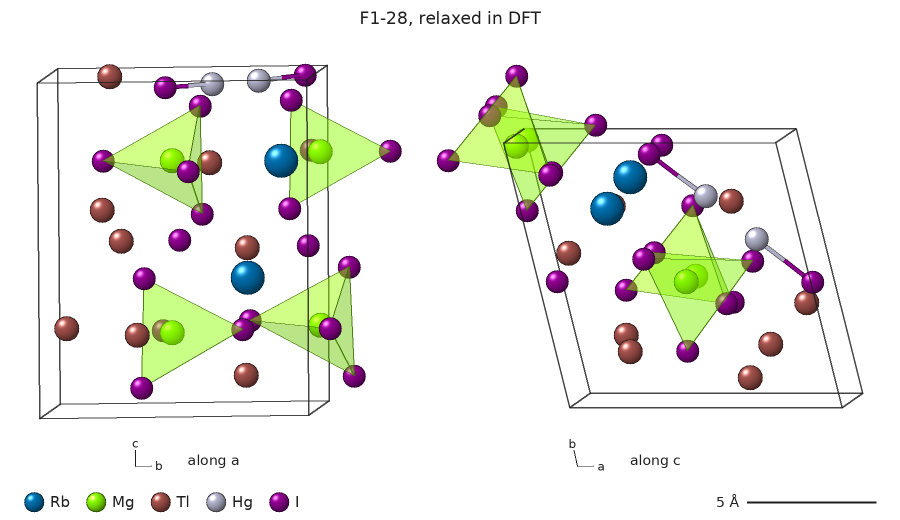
F1-28, relaxed in DFT, seen along a (left) and along c (right), with its conventional cell outlined. Polyhedra are drawn round Mg, and the bonds of Rb and Tl are left out.

Volume 39.28 Å³/atom. Energy +10.8 meV/atom above DFT's lowest, where the learned potential had +10.3 above its own lowest of these.
On the final k-mesh, 3×3×2, the largest force is 0.059 eV/Å.
The gap is 2.61 eV, and direct.
The valence top lies at k = (-0.333, 0.333, 0.000) in the calculated cell's axes, and is, by the weights at the k-mesh's own edge, 77% I p and 17% Tl s. Its inverse masses along x, y and z are 0.51, 0.33 and 0.11 per electron mass.
The conduction bottom lies at k = (-0.333, 0.333, 0.000) in the calculated cell's axes, and is, by the weights at the k-mesh's own edge, 44% Hg s, 31% I p, 8% Hg d, 6% Tl p and 5% I s. Its inverse masses along x, y and z are 1.90, 1.23 and 0.26 per electron mass.
The relaxation and the bands in r²SCAN+rVV10 took 9086 s on 60 CPU cores (Intel(R) Xeon(R) Processor).
In our DFT code, on that code's own k-mesh, r²SCAN without rVV10 gives a gap of 2.50 eV and the hybrid with 21.0% exact exchange 3.64 eV. That share is 1/ε∞, with ε∞ = 4.75 from r²SCAN's linear response for F1-1, since this one's own ε∞ wasn't calculated. Adding the shift gives 3.75 eV.
The density of states per eV and atom, smeared by 0.1 eV, against the energy in eV from the valence top. An orbital's share counts only what lies in the atoms' spheres. Energies with no states are left out. Columns: total, Tl s, Tl p, I p, Hg d.
-7.4: 0.01 0.00 0.00 0.00 0.01
-7.2: 0.19 0.00 0.00 0.01 0.14
-7.0: 0.08 0.00 0.00 0.00 0.06
-6.4: 0.16 0.00 0.00 0.00 0.14
-6.2: 0.37 0.00 0.00 0.00 0.32
-6.0: 0.02 0.00 0.00 0.00 0.01
-5.8: 0.06 0.00 0.00 0.00 0.05
-5.6: 0.51 0.00 0.00 0.00 0.45
-5.4: 0.64 0.00 0.00 0.01 0.56
-5.2: 0.70 0.01 0.00 0.02 0.57
-5.0: 0.19 0.06 0.00 0.01 0.05
-4.8: 0.37 0.16 0.00 0.03 0.01
-4.6: 0.48 0.22 0.00 0.04 0.01
-4.4: 0.66 0.31 0.00 0.05 0.01
-4.2: 0.52 0.24 0.00 0.04 0.00
-4.0: 0.08 0.02 0.00 0.01 0.00
-3.8: 0.21 0.01 0.00 0.02 0.02
-3.6: 0.03 0.00 0.00 0.00 0.00
-3.4: 0.04 0.00 0.00 0.01 0.00
-3.2: 0.46 0.01 0.00 0.15 0.00
-3.0: 0.60 0.01 0.00 0.21 0.00
-2.8: 0.26 0.01 0.00 0.09 0.00
-2.6: 0.07 0.00 0.00 0.03 0.00
-2.4: 0.56 0.00 0.01 0.22 0.00
-2.2: 0.94 0.01 0.01 0.38 0.00
-2.0: 1.14 0.01 0.02 0.48 0.00
-1.8: 1.15 0.01 0.01 0.50 0.00
-1.6: 1.01 0.02 0.01 0.45 0.00
-1.4: 1.13 0.02 0.01 0.52 0.00
-1.2: 1.21 0.03 0.01 0.57 0.00
-1.0: 1.51 0.05 0.01 0.73 0.01
-0.8: 1.55 0.05 0.01 0.76 0.01
-0.6: 1.53 0.05 0.01 0.77 0.01
-0.4: 1.62 0.05 0.01 0.84 0.01
-0.2: 1.34 0.06 0.01 0.68 0.00
0.0: 0.51 0.04 0.00 0.25 0.00
0.2: 0.02 0.00 0.00 0.01 0.00
2.4: 0.01 0.00 0.00 0.00 0.00
2.6: 0.08 0.00 0.00 0.01 0.00
2.8: 0.13 0.00 0.00 0.03 0.01
3.0: 0.05 0.00 0.00 0.01 0.00
3.2: 0.01 0.00 0.00 0.00 0.00
3.4: 0.11 0.00 0.03 0.01 0.00
3.6: 0.26 0.00 0.06 0.01 0.00
3.8: 0.51 0.00 0.10 0.02 0.00
4.0: 0.71 0.00 0.15 0.04 0.00
4.2: 0.81 0.00 0.18 0.05 0.00
4.4: 0.83 0.00 0.18 0.06 0.00
4.6: 0.87 0.00 0.19 0.06 0.00
4.8: 0.83 0.00 0.18 0.07 0.00
5.0: 0.88 0.00 0.19 0.08 0.00
5.2: 0.74 0.00 0.15 0.07 0.00
5.4: 0.49 0.00 0.08 0.05 0.00
5.6: 0.48 0.00 0.05 0.04 0.00
5.8: 0.64 0.00 0.05 0.06 0.00
6.0: 0.72 0.00 0.05 0.07 0.00
6.2: 0.67 0.00 0.04 0.06 0.00
6.4: 0.70 0.00 0.04 0.06 0.00
6.6: 0.63 0.00 0.03 0.05 0.00
6.8: 0.70 0.00 0.03 0.05 0.00

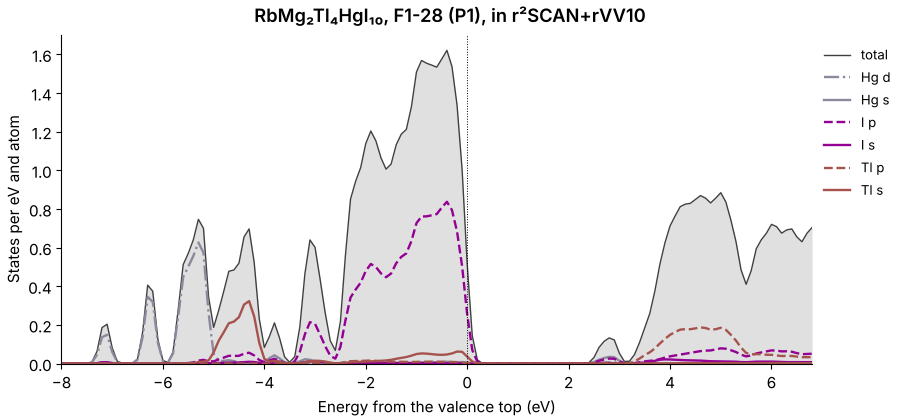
Density of states of F1-28, smeared by 0.1 eV. The gap on the k-mesh is 2.61 eV. The valence top has most weight on I p, and the conduction bottom on Hg s. No bands along a path were calculated for this cell of 36 atoms.

F1-SQS, a special quasirandom structure of polymorph F1, has 36 atoms in the cell that was calculated.
Relaxed:
P1; a 10.581, b 10.814, c 13.150, α 89.1, β 89.8, γ 72.9
Rb 0.567 0.872 0.727
Rb 0.223 0.728 0.995
Mg 0.962 0.975 0.230
Mg 0.944 0.993 0.730
Mg 0.492 0.491 0.252
Mg 0.471 0.491 0.723
Tl 0.233 0.765 0.479
Tl 0.704 0.214 0.482
Tl 0.801 0.327 0.027
Tl 0.609 0.150 0.956
Tl 0.904 0.555 0.758
Tl 0.127 0.357 0.245
Tl 0.713 0.752 0.372
Tl 0.705 0.744 0.085
Hg 0.340 0.101 0.219
Hg 0.242 0.196 0.565
I 0.059 0.068 0.065
I 0.209 0.623 0.727
I 0.761 0.430 0.276
I 0.864 0.869 0.573
I 0.452 0.011 0.479
I 0.445 0.953 0.979
I 0.031 0.405 0.533
I 0.006 0.485 0.997
I 0.824 0.250 0.751
I 0.031 0.711 0.259
I 0.447 0.244 0.724
I 0.419 0.755 0.244
I 0.201 0.993 0.714
I 0.374 0.412 0.412
I 0.582 0.579 0.886
I 0.691 0.044 0.224
I 0.395 0.398 0.088
I 0.602 0.581 0.571
I 0.865 0.863 0.889
I 0.042 0.079 0.394
Rb has 8 or 9 I at 3.57–4.05 Å; Mg has 4 I at 2.69–2.77 Å; Tl has 5 to 9 I at 3.13–4.18 Å (uncounted ones from 3.86); Hg has 4 or 7 I at 2.70–3.95 Å (uncounted ones from 3.58).
By those neighbours, the Rb polyhedra share corners and edges with one another and form chains; no two Mg share an anion; the Tl polyhedra share corners, edges and faces with one another and form a three-dimensional network; the Hg polyhedra share corners with one another and form isolated groups. All the bonds between cations and anions together form a three-dimensional network.
Volume 39.95 Å³/atom. Energy +45.6 meV/atom above DFT's lowest, where the learned potential had +75.5 above its own lowest of these.
On the final k-mesh, 4×3×3, the largest force is 0.011 eV/Å.
The gap is 1.63 eV, and the smallest direct one 1.69 eV.
The valence top lies at k = (0.500, 0.333, 0.000) in the calculated cell's axes, and is, by the weights at the k-mesh's own edge, 48% I p, 38% Hg s and 7% Tl s. Its inverse masses along x, y and z are 0.62, 0.55 and 0.21 per electron mass.
The conduction bottom lies at k = (0.250, -0.333, 0.333) in the calculated cell's axes, and is, by the weights at the k-mesh's own edge, 44% I p, 36% Hg s, 6% Tl p, 5% I s and 4% I d. Its inverse masses along x, y and z are 0.37, 0.62 and 0.13 per electron mass.
The relaxation and the bands in r²SCAN+rVV10 took 4733 s on 60 CPU cores (Intel(R) Xeon(R) Processor), not counting earlier runs of it.
In our DFT code, on that code's own k-mesh, r²SCAN without rVV10 gives a gap of 1.61 eV and the hybrid with 21.0% exact exchange 2.66 eV. That share is 1/ε∞, with ε∞ = 4.75 from r²SCAN's linear response for F1-1. Adding the shift gives 2.67 eV.

F2-1, one ordering of polymorph S14, has 36 atoms in the cell that was calculated.
Its relaxation, from the learned potential's structure, with the volume in Å³/atom, the pressure in GPa, the largest force in eV/Å and the energy in meV/atom above the last step's:
37.083 +0.74 0.224 +2.87
37.830 +0.36 0.219 +1.07
38.192 +0.01 0.048 +0.08
38.240 -0.02 0.034 0.00
Relaxed:
P1; a 4.533, b 13.706, c 22.228, α 94.5, β 90.3, γ 90.2
Rb 0.993 0.901 0.600
Rb 0.991 0.531 0.693
Mg 0.495 0.723 0.863
Mg 0.502 0.194 0.657
Mg 0.505 0.288 0.156
Mg 0.500 0.808 0.354
Tl 0.999 0.891 0.031
Tl 0.999 0.132 0.985
Tl 0.001 0.107 0.422
Tl 0.009 0.472 0.317
Tl 0.001 0.966 0.199
Tl 0.999 0.606 0.115
Tl 0.998 0.045 0.823
Tl 0.999 0.418 0.913
Hg 0.818 0.429 0.480
Hg 0.179 0.569 0.519
I 0.499 0.309 0.399
I 0.500 0.791 0.121
I 0.484 0.690 0.604
I 0.499 0.230 0.892
I 0.998 0.741 0.273
I 0.503 0.003 0.315
I 0.503 0.488 0.203
I 0.009 0.239 0.234
I 0.003 0.257 0.727
I 0.496 0.007 0.711
I 0.495 0.521 0.818
I 0.992 0.772 0.783
I 0.006 0.864 0.440
I 0.508 0.620 0.403
I 0.502 0.093 0.100
I 0.000 0.344 0.068
I 0.504 0.089 0.544
I 0.489 0.376 0.598
I 0.497 0.922 0.916
I 0.998 0.674 0.952
Rb has 7 or 8 I at 3.56–3.88 Å; Mg has 5 or 6 I at 2.80–3.13 Å; Tl has 6 to 8 I at 3.32–3.89 Å; Hg has 2 I at 2.75–3.16 Å.
By those neighbours, the Rb polyhedra share corners, edges and faces with one another and form chains; the Mg polyhedra share corners and edges with one another and form chains; the Tl polyhedra share corners, edges and faces with one another and form sheets; no two Hg share an anion. All the bonds between cations and anions together form a three-dimensional network.

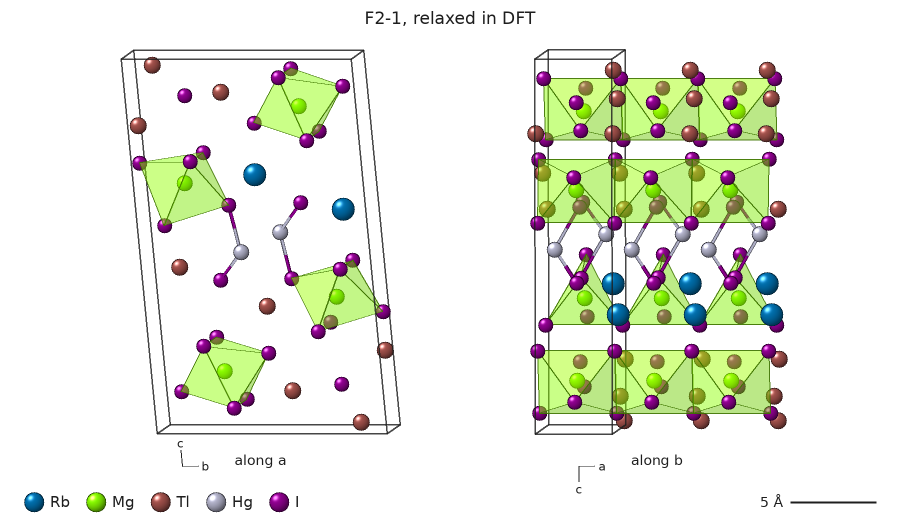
F2-1, relaxed in DFT, seen along a (left) and along b (right), with its conventional cell outlined. Polyhedra are drawn round Mg, and the bonds of Rb and Tl are left out.

Volume 38.24 Å³/atom. Energy +10.7 meV/atom above DFT's lowest, where the learned potential had +4.2 above its own lowest of these.
On the final k-mesh, 5×2×1, the largest force is 0.037 eV/Å.
The gap is 1.79 eV, and the smallest direct one 2.02 eV.
The valence top lies at k = (0.000, 0.500, 0.000) in the calculated cell's axes, and is, by the weights at the k-mesh's own edge, 68% I p and 28% Tl s. Its inverse masses along x, y and z are 1.43, 0.53 and 0.06 per electron mass.
The conduction bottom lies at k = (0.400, 0.500, 0.000) in the calculated cell's axes, and is, by the weights at the k-mesh's own edge, 44% Hg s, 37% I p, 8% Hg d and 3% I s. Its inverse masses along x, y and z are 0.70, 0.29 and -0.08 per electron mass.
The relaxation and the bands in r²SCAN+rVV10 took 33.27 CPU core-hours.
In our DFT code, on that code's own k-mesh, r²SCAN without rVV10 gives a gap of 1.74 eV and the hybrid with 21.0% exact exchange 2.82 eV. That share is 1/ε∞, with ε∞ = 4.75 from r²SCAN's linear response for F1-1, since this one's own ε∞ wasn't calculated. Adding the shift gives 2.87 eV.
The density of states per eV and atom, smeared by 0.1 eV, against the energy in eV from the valence top. An orbital's share counts only what lies in the atoms' spheres. Energies with no states are left out. Columns: total, I p, Hg d, Tl s, Tl p.
-7.8: 0.09 0.00 0.07 0.00 0.00
-7.6: 0.18 0.00 0.14 0.00 0.00
-7.4: 0.01 0.00 0.01 0.00 0.00
-7.2: 0.01 0.00 0.01 0.00 0.00
-7.0: 0.23 0.00 0.19 0.00 0.00
-6.8: 0.29 0.00 0.25 0.00 0.00
-6.6: 0.05 0.00 0.04 0.00 0.00
-6.4: 0.33 0.00 0.28 0.00 0.00
-6.2: 0.47 0.00 0.40 0.00 0.00
-6.0: 0.48 0.01 0.41 0.00 0.00
-5.8: 0.53 0.01 0.44 0.00 0.00
-5.6: 0.18 0.01 0.09 0.03 0.00
-5.4: 0.17 0.01 0.00 0.07 0.00
-5.2: 0.24 0.02 0.00 0.10 0.00
-5.0: 0.48 0.05 0.01 0.18 0.00
-4.8: 0.60 0.06 0.01 0.23 0.00
-4.6: 0.43 0.04 0.01 0.18 0.00
-4.4: 0.28 0.03 0.00 0.12 0.00
-4.2: 0.18 0.02 0.00 0.05 0.00
-4.0: 0.05 0.01 0.00 0.02 0.00
-3.8: 0.11 0.03 0.00 0.00 0.00
-3.6: 0.29 0.09 0.00 0.00 0.00
-3.4: 0.42 0.14 0.01 0.01 0.00
-3.2: 0.45 0.16 0.00 0.01 0.00
-3.0: 0.28 0.10 0.00 0.01 0.00
-2.8: 0.70 0.28 0.00 0.00 0.01
-2.6: 0.79 0.32 0.00 0.01 0.01
-2.4: 0.86 0.36 0.00 0.01 0.01
-2.2: 1.01 0.43 0.01 0.01 0.02
-2.0: 0.97 0.42 0.01 0.01 0.01
-1.8: 1.15 0.52 0.01 0.02 0.02
-1.6: 1.15 0.53 0.01 0.02 0.02
-1.4: 1.23 0.59 0.01 0.02 0.01
-1.2: 1.46 0.73 0.01 0.02 0.01
-1.0: 1.70 0.88 0.01 0.03 0.01
-0.8: 1.70 0.89 0.00 0.06 0.01
-0.6: 1.06 0.54 0.00 0.06 0.01
-0.4: 0.78 0.37 0.00 0.09 0.00
-0.2: 0.46 0.21 0.00 0.06 0.00
0.0: 0.08 0.04 0.00 0.01 0.00
1.6: 0.01 0.00 0.00 0.00 0.00
1.8: 0.09 0.02 0.00 0.00 0.00
2.0: 0.07 0.01 0.00 0.00 0.00
2.2: 0.11 0.02 0.00 0.00 0.00
2.4: 0.01 0.00 0.00 0.00 0.00
2.8: 0.01 0.00 0.00 0.00 0.00
3.0: 0.17 0.01 0.00 0.00 0.03
3.2: 0.28 0.02 0.00 0.00 0.05
3.4: 0.45 0.03 0.00 0.00 0.09
3.6: 0.64 0.04 0.00 0.01 0.12
3.8: 0.51 0.04 0.00 0.00 0.09
4.0: 0.60 0.04 0.00 0.00 0.11
4.2: 0.78 0.06 0.00 0.00 0.13
4.4: 0.54 0.04 0.00 0.00 0.09
4.6: 0.79 0.07 0.00 0.00 0.14
4.8: 0.83 0.08 0.00 0.00 0.16
5.0: 0.78 0.07 0.00 0.00 0.14
5.2: 0.65 0.06 0.00 0.00 0.11
5.4: 0.62 0.05 0.00 0.00 0.10
5.6: 0.62 0.05 0.00 0.00 0.11
5.8: 0.62 0.04 0.00 0.00 0.09
6.0: 0.63 0.04 0.00 0.00 0.06

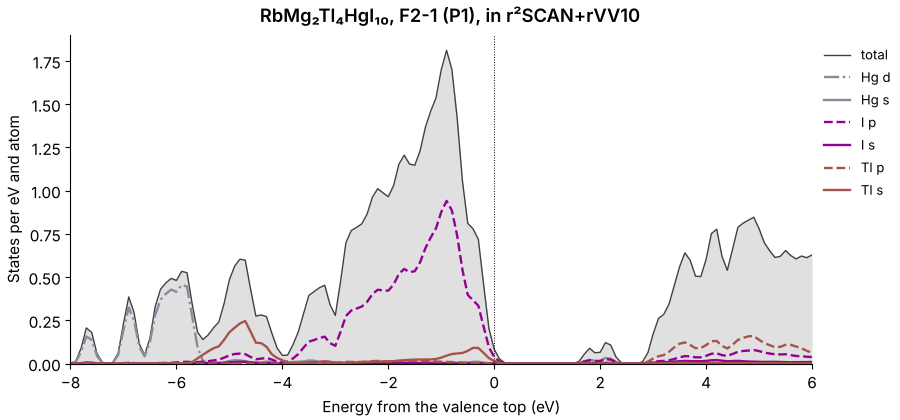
Density of states of F2-1, smeared by 0.1 eV. The gap on the k-mesh is 1.79 eV. The valence top has most weight on I p, and the conduction bottom on Hg s. No bands along a path were calculated for this cell of 36 atoms.
